# The melt: density, structure, diffusion, conductivity and viscosity: K2Ca2Ge3F18, polymorph F3-1

The nominal charges in K2Ca2Ge3F18 are K +1, Ca +2, Ge +4 and F -1.

Classical molecular dynamics of the melt in a learned interatomic potential, with diffusion from mean squared displacements and viscosity from the Green–Kubo relation. A melt has no memory of a polymorph, so this holds for the composition. The box holds 300 atoms for 82 ps, so the melt cannot part into two liquids or lose a gas as a real one might, and diffusion in so small a box is somewhat too slow. The nuclei are classical, and the potential has no explicit electrons.

A box of 300 atoms was melted at 1680 K and drawn out into a cube. Copies were run at 1.05, 1.2 and 1.35 times 1170 K, from which a slab of polymorph F3-1 showed signs of melting beside its melt in the runs on the crystal. The melting point may lie well below that. Each settled for 12 ps and was measured for 20 ps at zero pressure, and then ran for 50 ps at its mean volume with a weak thermostat. The time step was 2 fs.

A run is left out if it swelled to over 2.5 times the volume of the crystal at rest, as when something boils off, or if its volume drifted steadily by over 6% from the first three tenths of the measured stretch to the last three. So is any run hotter than one that swelled.

| T (K) | Volume over the crystal's | Drift (%) | Kept |
| --- | --- | --- | --- |
| 1230 | 1.42 ± 0.03 | -1.8 | yes |
| 1400 | 1.72 ± 0.05 | 2.0 | yes |
| 1580 | 1.61 ± 0.04 | 1.6 | yes |

## Density and heat capacity

The enthalpy is measured from the crystal at rest, whose volume is 13.92 Å³ per atom. Errors are from five blocks, and are doubled, since a melt's blocks are correlated. The density is 1.66054 × 28.729/V, where 28.729 is the mean atomic mass.

| T set (K) | T found (K) | Enthalpy (meV/atom) | V (Å³/atom) | Density (g/cm³) |
| --- | --- | --- | --- | --- |
| 1230 | 1235 | 442.3 ± 8.3 | 19.70 ± 0.46 | 2.422 ± 0.057 |
| 1400 | 1408 | 523.9 ± 8.7 | 23.99 ± 0.63 | 1.989 ± 0.052 |
| 1580 | 1565 | 562.0 ± 10.9 | 22.37 ± 0.55 | 2.133 ± 0.052 |

A melt that is still settling, or boiling, shows a drift. These are successive tenths of each measured stretch, as the enthalpy and V.

| Tenth | 1230 K | 1400 K | 1580 K |
| --- | --- | --- | --- |
| 1 | 432.5, 19.28 | 534.6, 23.70 | 564.4, 21.38 |
| 2 | 436.7, 19.49 | 529.5, 23.60 | 567.9, 22.15 |
| 3 | 434.7, 20.26 | 535.7, 23.89 | 568.9, 21.94 |
| 4 | 442.6, 20.68 | 530.2, 22.36 | 564.9, 23.22 |
| 5 | 458.6, 20.44 | 527.2, 23.37 | 566.7, 23.50 |
| 6 | 451.3, 19.46 | 524.7, 25.20 | 550.2, 23.04 |
| 7 | 457.6, 19.39 | 522.0, 25.12 | 539.1, 21.90 |
| 8 | 440.4, 19.57 | 515.0, 24.87 | 547.2, 21.75 |
| 9 | 430.0, 19.10 | 520.9, 24.03 | 560.6, 22.46 |
| 10 | 438.2, 19.28 | 498.9, 23.72 | 590.6, 22.30 |

A straight line's slope is Σ (T − T̄) y / Σ (T − T̄)², with the temperatures found, and its error is from the points' errors or their scatter, whichever is larger. With y = ln V the expansion is 21.69/54493 = 398 ± 456 × 10⁻⁶/K, and with y the enthalpy the heat capacity is 19881/54493 = 0.3648 meV/K per atom, or 4.23 ± 0.76 k.

## Structure

g(r) is the density of one element's atoms at a distance r from another's, over their mean density. It was gathered in steps of 0.05 Å, and is printed in steps of 0.1 Å from the first that isn't empty.

At 1230 K:

| r (Å) | F–F | F–K | F–Ca | F–Ge | K–K | K–Ca | K–Ge | Ca–Ca | Ca–Ge | Ge–Ge |
| --- | --- | --- | --- | --- | --- | --- | --- | --- | --- | --- |
| 1.55 | 0 | 0 | 0 | 0.22 | 0 | 0 | 0 | 0 | 0 | 0 |
| 1.65 | 0 | 0 | 0 | 6.20 | 0 | 0 | 0 | 0 | 0 | 0 |
| 1.75 | 0 | 0 | 0 | 16.48 | 0 | 0 | 0 | 0 | 0 | 0 |
| 1.85 | 0 | 0 | 0.03 | 10.47 | 0 | 0 | 0 | 0 | 0 | 0 |
| 1.95 | 0 | 0 | 0.44 | 3.17 | 0 | 0 | 0 | 0 | 0 | 0 |
| 2.05 | 0.02 | 0.02 | 1.93 | 0.80 | 0 | 0 | 0 | 0 | 0 | 0 |
| 2.15 | 0.16 | 0.09 | 3.86 | 0.20 | 0 | 0 | 0 | 0 | 0 | 0 |
| 2.25 | 0.73 | 0.36 | 4.69 | 0.10 | 0 | 0 | 0 | 0 | 0 | 0 |
| 2.35 | 1.76 | 0.92 | 4.04 | 0.04 | 0 | 0 | 0 | 0 | 0 | 0 |
| 2.45 | 2.62 | 1.51 | 3.20 | 0.04 | 0 | 0 | 0 | 0 | 0 | 0 |
| 2.55 | 2.79 | 1.92 | 2.17 | 0.03 | 0 | 0 | 0 | 0 | 0 | 0 |
| 2.65 | 2.36 | 1.93 | 1.56 | 0.03 | 0 | 0 | 0 | 0 | 0 | 0 |
| 2.75 | 1.77 | 1.88 | 1.16 | 0.04 | 0 | 0 | 0 | 0 | 0.01 | 0 |
| 2.85 | 1.32 | 1.61 | 0.96 | 0.04 | 0 | 0 | 0.01 | 0 | 0.05 | 0 |
| 2.95 | 1.05 | 1.42 | 0.80 | 0.06 | 0 | 0.01 | 0.01 | 0 | 0.26 | 0 |
| 3.05 | 0.94 | 1.33 | 0.63 | 0.08 | 0 | 0.01 | 0.10 | 0.04 | 0.66 | 0.01 |
| 3.15 | 0.86 | 1.17 | 0.62 | 0.12 | 0.03 | 0.01 | 0.24 | 0.15 | 1.48 | 0.01 |
| 3.25 | 0.84 | 1.07 | 0.64 | 0.16 | 0.07 | 0.04 | 0.61 | 0.35 | 2.19 | 0.01 |
| 3.35 | 0.84 | 0.99 | 0.66 | 0.21 | 0.08 | 0.08 | 1.11 | 0.70 | 2.90 | 0.02 |
| 3.45 | 0.95 | 0.87 | 0.64 | 0.31 | 0.20 | 0.22 | 1.51 | 1.33 | 2.91 | 0.04 |
| 3.55 | 1.06 | 0.89 | 0.69 | 0.39 | 0.21 | 0.31 | 2.03 | 1.85 | 2.85 | 0.07 |
| 3.65 | 1.00 | 0.84 | 0.74 | 0.51 | 0.29 | 0.41 | 2.55 | 2.53 | 2.78 | 0.08 |
| 3.75 | 0.82 | 0.84 | 0.85 | 0.63 | 0.39 | 0.50 | 2.64 | 2.84 | 2.88 | 0.12 |
| 3.85 | 0.74 | 0.82 | 0.89 | 0.71 | 0.54 | 0.75 | 2.80 | 3.34 | 2.87 | 0.19 |
| 3.95 | 0.73 | 0.82 | 0.96 | 0.87 | 0.59 | 0.87 | 2.94 | 3.36 | 2.81 | 0.21 |
| 4.05 | 0.73 | 0.80 | 1.08 | 0.91 | 0.66 | 0.94 | 2.95 | 3.33 | 2.37 | 0.22 |
| 4.15 | 0.75 | 0.89 | 1.12 | 1.04 | 0.83 | 1.08 | 2.69 | 3.24 | 1.77 | 0.27 |
| 4.25 | 0.77 | 0.92 | 1.24 | 1.10 | 0.91 | 1.17 | 2.47 | 2.74 | 1.20 | 0.30 |
| 4.35 | 0.83 | 0.97 | 1.28 | 1.10 | 1.12 | 1.19 | 1.88 | 2.17 | 1.02 | 0.36 |
| 4.45 | 0.84 | 1.02 | 1.35 | 1.14 | 1.02 | 1.21 | 1.69 | 1.73 | 0.75 | 0.46 |
| 4.55 | 0.88 | 1.09 | 1.46 | 1.15 | 1.03 | 1.19 | 1.45 | 1.47 | 0.55 | 0.54 |
| 4.65 | 0.93 | 1.16 | 1.48 | 1.11 | 1.19 | 1.23 | 1.19 | 1.18 | 0.52 | 0.72 |
| 4.75 | 0.96 | 1.19 | 1.50 | 1.09 | 1.23 | 1.16 | 1.06 | 1.13 | 0.47 | 0.84 |
| 4.85 | 1.02 | 1.26 | 1.37 | 1.06 | 1.24 | 1.05 | 0.95 | 0.92 | 0.43 | 0.91 |
| 4.95 | 1.04 | 1.26 | 1.27 | 1.03 | 1.23 | 1.03 | 0.86 | 0.76 | 0.45 | 1.09 |
| 5.05 | 1.07 | 1.25 | 1.16 | 0.98 | 1.31 | 1.06 | 0.76 | 0.93 | 0.43 | 1.35 |
| 5.15 | 1.09 | 1.19 | 1.07 | 1.00 | 1.22 | 1.08 | 0.76 | 0.86 | 0.46 | 1.42 |
| 5.25 | 1.10 | 1.12 | 0.98 | 1.02 | 1.24 | 0.97 | 0.63 | 0.91 | 0.55 | 1.57 |
| 5.35 | 1.11 | 1.05 | 0.95 | 1.02 | 1.36 | 0.96 | 0.69 | 0.82 | 0.53 | 1.59 |
| 5.45 | 1.10 | 1.04 | 0.94 | 1.03 | 1.18 | 0.88 | 0.63 | 0.92 | 0.62 | 1.64 |
| 5.55 | 1.09 | 0.99 | 0.95 | 1.03 | 1.14 | 0.82 | 0.60 | 0.94 | 0.69 | 1.61 |
| 5.65 | 1.08 | 0.93 | 0.96 | 1.05 | 1.04 | 0.80 | 0.65 | 0.86 | 0.69 | 1.70 |
| 5.75 | 1.08 | 0.93 | 0.95 | 1.07 | 0.98 | 0.83 | 0.59 | 0.97 | 0.77 | 1.75 |
| 5.85 | 1.06 | 0.92 | 0.91 | 1.10 | 1.18 | 0.82 | 0.60 | 0.86 | 0.79 | 1.73 |
| 5.95 | 1.05 | 0.86 | 0.91 | 1.10 | 1.16 | 0.79 | 0.60 | 0.94 | 0.88 | 1.65 |

At 1400 K:

| r (Å) | F–F | F–K | F–Ca | F–Ge | K–K | K–Ca | K–Ge | Ca–Ca | Ca–Ge | Ge–Ge |
| --- | --- | --- | --- | --- | --- | --- | --- | --- | --- | --- |
| 1.55 | 0 | 0 | 0 | 0.43 | 0 | 0 | 0 | 0 | 0 | 0 |
| 1.65 | 0 | 0 | 0 | 8.80 | 0 | 0 | 0 | 0 | 0 | 0 |
| 1.75 | 0 | 0 | 0 | 18.99 | 0 | 0 | 0 | 0 | 0 | 0 |
| 1.85 | 0 | 0 | 0.10 | 11.43 | 0 | 0 | 0 | 0 | 0 | 0 |
| 1.95 | 0 | 0 | 0.74 | 3.65 | 0 | 0 | 0 | 0 | 0 | 0 |
| 2.05 | 0.04 | 0.01 | 2.94 | 0.97 | 0 | 0 | 0 | 0 | 0 | 0 |
| 2.15 | 0.24 | 0.16 | 4.61 | 0.28 | 0 | 0 | 0 | 0 | 0 | 0 |
| 2.25 | 0.96 | 0.59 | 5.18 | 0.12 | 0 | 0 | 0 | 0 | 0 | 0 |
| 2.35 | 1.97 | 1.05 | 4.35 | 0.06 | 0 | 0 | 0 | 0 | 0 | 0 |
| 2.45 | 2.74 | 1.66 | 3.29 | 0.04 | 0 | 0 | 0 | 0 | 0 | 0 |
| 2.55 | 2.88 | 1.98 | 2.34 | 0.05 | 0 | 0 | 0 | 0 | 0 | 0 |
| 2.65 | 2.51 | 1.94 | 1.77 | 0.04 | 0 | 0 | 0 | 0 | 0 | 0 |
| 2.75 | 1.94 | 1.88 | 1.27 | 0.04 | 0 | 0 | 0 | 0 | 0.02 | 0 |
| 2.85 | 1.48 | 1.80 | 1.04 | 0.04 | 0.02 | 0 | 0.01 | 0 | 0.04 | 0 |
| 2.95 | 1.22 | 1.51 | 0.89 | 0.07 | 0.02 | 0 | 0.05 | 0.04 | 0.26 | 0 |
| 3.05 | 1.04 | 1.34 | 0.76 | 0.09 | 0.03 | 0.02 | 0.09 | 0.14 | 0.67 | 0 |
| 3.15 | 0.95 | 1.21 | 0.69 | 0.13 | 0.05 | 0.03 | 0.31 | 0.35 | 1.21 | 0.01 |
| 3.25 | 0.91 | 1.04 | 0.69 | 0.18 | 0.04 | 0.05 | 0.71 | 0.89 | 2.17 | 0 |
| 3.35 | 0.93 | 0.99 | 0.68 | 0.23 | 0.04 | 0.14 | 0.99 | 1.50 | 2.40 | 0.01 |
| 3.45 | 1.02 | 0.94 | 0.71 | 0.26 | 0.05 | 0.28 | 1.79 | 2.00 | 2.82 | 0.03 |
| 3.55 | 1.08 | 0.90 | 0.77 | 0.38 | 0.14 | 0.44 | 2.07 | 2.98 | 2.74 | 0.04 |
| 3.65 | 1.00 | 0.87 | 0.81 | 0.45 | 0.17 | 0.51 | 2.70 | 3.71 | 2.88 | 0.06 |
| 3.75 | 0.88 | 0.84 | 0.89 | 0.54 | 0.35 | 0.61 | 2.81 | 3.85 | 2.97 | 0.13 |
| 3.85 | 0.78 | 0.88 | 0.92 | 0.68 | 0.45 | 0.78 | 2.90 | 4.03 | 2.94 | 0.11 |
| 3.95 | 0.75 | 0.87 | 1.03 | 0.77 | 0.45 | 0.83 | 2.98 | 4.39 | 2.70 | 0.19 |
| 4.05 | 0.77 | 0.88 | 1.08 | 0.87 | 0.55 | 0.97 | 2.98 | 4.42 | 2.48 | 0.21 |
| 4.15 | 0.78 | 0.93 | 1.21 | 0.98 | 0.61 | 1.07 | 2.78 | 3.87 | 1.85 | 0.26 |
| 4.25 | 0.83 | 0.94 | 1.28 | 1.01 | 0.65 | 1.19 | 2.50 | 3.60 | 1.52 | 0.31 |
| 4.35 | 0.83 | 0.99 | 1.41 | 1.05 | 0.78 | 1.32 | 2.06 | 2.58 | 1.10 | 0.38 |
| 4.45 | 0.86 | 1.07 | 1.48 | 1.08 | 0.81 | 1.17 | 1.83 | 2.14 | 0.80 | 0.40 |
| 4.55 | 0.89 | 1.13 | 1.55 | 1.10 | 0.82 | 1.22 | 1.46 | 1.79 | 0.72 | 0.57 |
| 4.65 | 0.93 | 1.18 | 1.57 | 1.06 | 1.08 | 1.08 | 1.30 | 1.34 | 0.64 | 0.67 |
| 4.75 | 0.95 | 1.24 | 1.56 | 1.07 | 1.04 | 1.26 | 1.11 | 1.11 | 0.59 | 0.78 |
| 4.85 | 0.98 | 1.25 | 1.48 | 1.07 | 1.10 | 1.13 | 1.01 | 1.20 | 0.58 | 0.85 |
| 4.95 | 1.02 | 1.29 | 1.40 | 1.03 | 1.08 | 1.03 | 0.89 | 1.00 | 0.52 | 1.01 |
| 5.05 | 1.04 | 1.25 | 1.29 | 1.00 | 1.07 | 0.98 | 0.82 | 0.88 | 0.59 | 1.13 |
| 5.15 | 1.07 | 1.23 | 1.21 | 1.03 | 0.99 | 0.94 | 0.77 | 0.82 | 0.60 | 1.21 |
| 5.25 | 1.09 | 1.18 | 1.17 | 1.01 | 1.22 | 0.95 | 0.72 | 0.85 | 0.63 | 1.45 |
| 5.35 | 1.10 | 1.10 | 1.12 | 1.02 | 1.23 | 0.88 | 0.68 | 0.82 | 0.68 | 1.52 |
| 5.45 | 1.10 | 1.03 | 1.08 | 1.00 | 1.12 | 0.87 | 0.71 | 0.89 | 0.63 | 1.51 |
| 5.55 | 1.10 | 0.98 | 1.08 | 1.05 | 1.08 | 0.90 | 0.67 | 0.94 | 0.69 | 1.46 |
| 5.65 | 1.09 | 1.00 | 1.05 | 1.06 | 1.05 | 0.86 | 0.59 | 0.96 | 0.77 | 1.63 |
| 5.75 | 1.09 | 0.97 | 1.06 | 1.07 | 1.13 | 0.92 | 0.60 | 1.08 | 0.87 | 1.59 |
| 5.85 | 1.10 | 0.91 | 1.01 | 1.10 | 1.00 | 0.84 | 0.66 | 1.17 | 0.88 | 1.61 |
| 5.95 | 1.08 | 0.88 | 0.98 | 1.10 | 1.08 | 0.91 | 0.65 | 1.20 | 0.92 | 1.45 |

At 1580 K:

| r (Å) | F–F | F–K | F–Ca | F–Ge | K–K | K–Ca | K–Ge | Ca–Ca | Ca–Ge | Ge–Ge |
| --- | --- | --- | --- | --- | --- | --- | --- | --- | --- | --- |
| 1.55 | 0 | 0 | 0 | 0.57 | 0 | 0 | 0 | 0 | 0 | 0 |
| 1.65 | 0 | 0 | 0 | 8.61 | 0 | 0 | 0 | 0 | 0 | 0 |
| 1.75 | 0 | 0 | 0 | 17.08 | 0 | 0 | 0 | 0 | 0 | 0 |
| 1.85 | 0 | 0 | 0.12 | 10.06 | 0 | 0 | 0 | 0 | 0 | 0 |
| 1.95 | 0.01 | 0 | 1.00 | 3.39 | 0 | 0 | 0 | 0 | 0 | 0 |
| 2.05 | 0.05 | 0.02 | 2.64 | 0.97 | 0 | 0 | 0 | 0 | 0 | 0 |
| 2.15 | 0.29 | 0.20 | 4.51 | 0.30 | 0 | 0 | 0 | 0 | 0 | 0 |
| 2.25 | 0.91 | 0.59 | 4.51 | 0.13 | 0 | 0 | 0 | 0 | 0 | 0 |
| 2.35 | 1.75 | 1.16 | 3.81 | 0.08 | 0 | 0 | 0 | 0 | 0 | 0 |
| 2.45 | 2.50 | 1.56 | 2.88 | 0.05 | 0 | 0 | 0 | 0 | 0 | 0 |
| 2.55 | 2.55 | 1.83 | 2.07 | 0.06 | 0 | 0 | 0 | 0 | 0 | 0 |
| 2.65 | 2.24 | 1.76 | 1.51 | 0.06 | 0 | 0 | 0 | 0 | 0 | 0 |
| 2.75 | 1.80 | 1.77 | 1.20 | 0.06 | 0.02 | 0 | 0.02 | 0 | 0.01 | 0 |
| 2.85 | 1.45 | 1.60 | 0.97 | 0.08 | 0.02 | 0 | 0.01 | 0 | 0.09 | 0 |
| 2.95 | 1.20 | 1.44 | 0.77 | 0.09 | 0.02 | 0.03 | 0.04 | 0.05 | 0.19 | 0 |
| 3.05 | 1.05 | 1.27 | 0.71 | 0.10 | 0.06 | 0.06 | 0.17 | 0.14 | 0.53 | 0 |
| 3.15 | 0.92 | 1.16 | 0.64 | 0.14 | 0.05 | 0.05 | 0.31 | 0.34 | 1.04 | 0.01 |
| 3.25 | 0.89 | 1.06 | 0.62 | 0.20 | 0.10 | 0.09 | 0.60 | 0.88 | 1.70 | 0.01 |
| 3.35 | 0.92 | 1.01 | 0.64 | 0.26 | 0.08 | 0.20 | 1.20 | 1.48 | 2.15 | 0.01 |
| 3.45 | 0.98 | 0.95 | 0.69 | 0.33 | 0.14 | 0.31 | 1.44 | 2.29 | 2.46 | 0.08 |
| 3.55 | 1.00 | 0.88 | 0.71 | 0.41 | 0.26 | 0.49 | 1.91 | 2.87 | 2.49 | 0.06 |
| 3.65 | 0.95 | 0.89 | 0.73 | 0.51 | 0.33 | 0.50 | 2.36 | 3.09 | 2.55 | 0.13 |
| 3.75 | 0.83 | 0.86 | 0.84 | 0.61 | 0.60 | 0.67 | 2.67 | 3.83 | 2.53 | 0.18 |
| 3.85 | 0.79 | 0.90 | 0.86 | 0.68 | 0.54 | 0.79 | 2.71 | 3.62 | 2.58 | 0.20 |
| 3.95 | 0.75 | 0.83 | 0.93 | 0.80 | 0.48 | 0.94 | 2.71 | 3.84 | 2.46 | 0.24 |
| 4.05 | 0.76 | 0.89 | 0.99 | 0.88 | 0.69 | 1.18 | 2.77 | 3.26 | 2.13 | 0.30 |
| 4.15 | 0.77 | 0.91 | 1.09 | 0.96 | 0.75 | 1.06 | 2.51 | 3.65 | 1.64 | 0.35 |
| 4.25 | 0.78 | 0.92 | 1.15 | 1.02 | 0.92 | 1.16 | 2.27 | 2.84 | 1.26 | 0.43 |
| 4.35 | 0.81 | 0.96 | 1.29 | 1.02 | 0.93 | 1.25 | 2.07 | 2.56 | 1.02 | 0.48 |
| 4.45 | 0.85 | 1.03 | 1.30 | 1.04 | 0.88 | 1.11 | 1.73 | 1.95 | 0.75 | 0.58 |
| 4.55 | 0.88 | 1.10 | 1.35 | 1.04 | 1.09 | 1.19 | 1.45 | 1.46 | 0.71 | 0.74 |
| 4.65 | 0.89 | 1.13 | 1.38 | 1.05 | 1.15 | 1.15 | 1.32 | 1.20 | 0.67 | 0.77 |
| 4.75 | 0.93 | 1.19 | 1.41 | 1.04 | 1.26 | 1.01 | 1.18 | 0.97 | 0.59 | 0.93 |
| 4.85 | 0.98 | 1.23 | 1.35 | 1.01 | 1.15 | 1.04 | 1.07 | 0.79 | 0.66 | 0.93 |
| 4.95 | 0.99 | 1.26 | 1.27 | 1.02 | 1.13 | 0.94 | 0.97 | 0.89 | 0.55 | 1.09 |
| 5.05 | 1.02 | 1.23 | 1.17 | 1.00 | 0.89 | 0.98 | 0.83 | 0.87 | 0.61 | 1.13 |
| 5.15 | 1.04 | 1.18 | 1.12 | 1.02 | 1.10 | 0.96 | 0.79 | 0.74 | 0.60 | 1.24 |
| 5.25 | 1.06 | 1.17 | 1.07 | 0.99 | 1.17 | 0.94 | 0.77 | 0.75 | 0.64 | 1.31 |
| 5.35 | 1.06 | 1.10 | 1.02 | 0.99 | 1.11 | 0.85 | 0.77 | 0.72 | 0.67 | 1.41 |
| 5.45 | 1.08 | 1.07 | 1.03 | 1.03 | 1.10 | 0.98 | 0.73 | 0.80 | 0.73 | 1.43 |
| 5.55 | 1.07 | 1.01 | 1.00 | 1.02 | 1.29 | 0.81 | 0.72 | 0.78 | 0.74 | 1.36 |
| 5.65 | 1.05 | 1.02 | 1.02 | 1.02 | 1.10 | 0.88 | 0.72 | 0.81 | 0.76 | 1.56 |
| 5.75 | 1.06 | 0.97 | 1.01 | 1.08 | 1.00 | 0.86 | 0.69 | 0.72 | 0.78 | 1.44 |
| 5.85 | 1.05 | 0.93 | 1.01 | 1.08 | 1.05 | 0.84 | 0.74 | 0.82 | 0.89 | 1.41 |
| 5.95 | 1.04 | 0.92 | 0.92 | 1.09 | 1.02 | 0.91 | 0.66 | 0.84 | 0.86 | 1.46 |

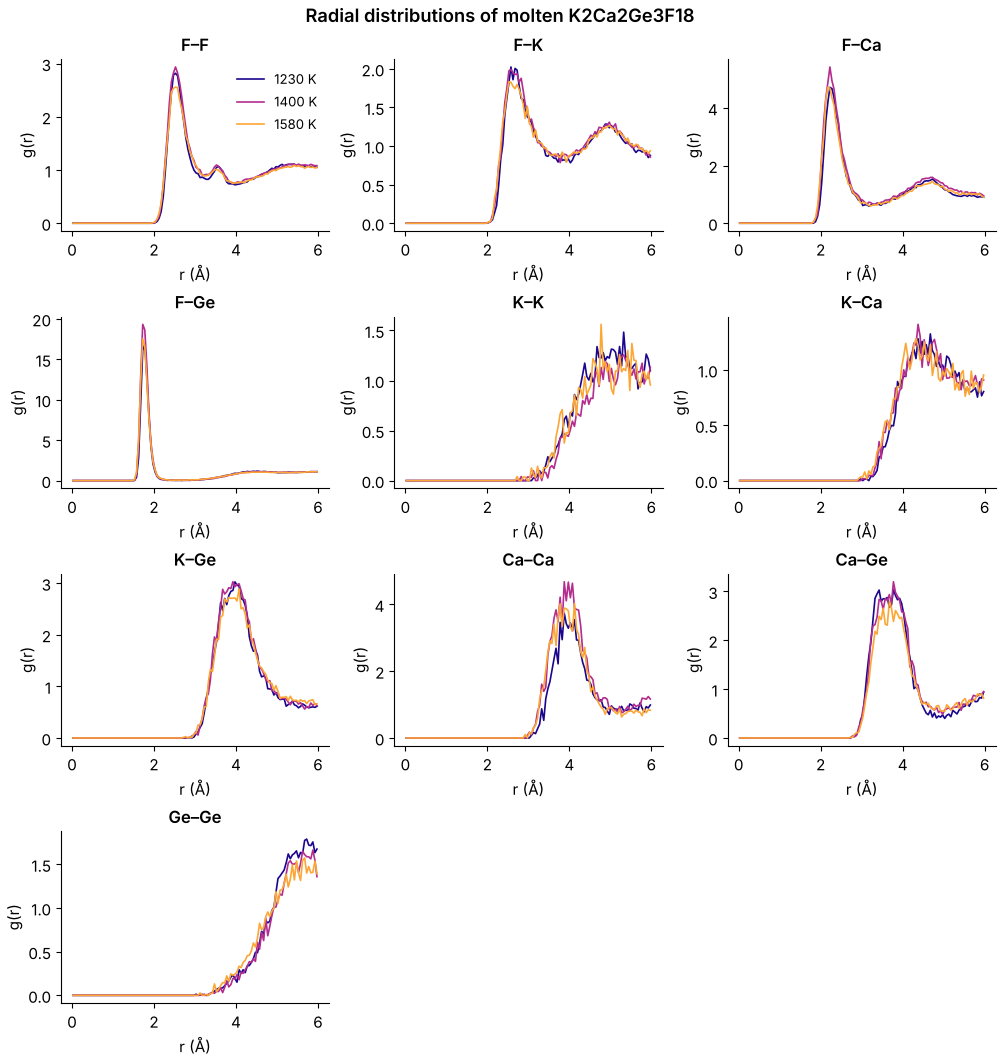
The radial distribution of each pair of elements in molten K2Ca2Ge3F18, at 1230, 1400 and 1580 K.

The number of neighbours is the integral of 4πr²ρ g(r) out to the minimum after the first peak, on the finer steps. A peak under 0.8 doesn't count, and a pair is left out unless g(r), smoothed, then falls to under 1 and under 0.6 of the peak within the range gathered.

| T (K) | Pair | Peak (Å) | Height | Minimum (Å) | Of the second round the first | Of the first round the second |
| --- | --- | --- | --- | --- | --- | --- |
| 1230 | F–F | 2.53 | 2.8 | 4.00 | 9.43 | 9.43 |
| 1400 | F–F | 2.53 | 2.9 | 4.00 | 8.34 | 8.34 |
| 1580 | F–F | 2.53 | 2.6 | 4.00 | 8.48 | 8.48 |
| 1230 | F–K | 2.58 | 2.0 | 4.00 | 1.01 | 9.10 |
| 1400 | F–K | 2.58 | 2.0 | 3.80 | 0.76 | 6.81 |
| 1580 | F–K | 2.53 | 1.8 | 3.95 | 0.87 | 7.87 |
| 1230 | F–Ca | 2.23 | 4.7 | 3.20 | 0.78 | 7.05 |
| 1400 | F–Ca | 2.23 | 5.4 | 3.35 | 0.78 | 6.98 |
| 1580 | F–Ca | 2.18 | 4.7 | 3.25 | 0.72 | 6.52 |
| 1230 | F–Ge | 1.78 | 16.9 | 2.60 | 0.93 | 5.57 |
| 1400 | F–Ge | 1.73 | 19.3 | 2.70 | 0.90 | 5.40 |
| 1580 | F–Ge | 1.73 | 17.6 | 2.50 | 0.89 | 5.31 |
| 1230 | K–Ge | 3.98 | 3.0 | 5.85 | 5.52 | 3.68 |
| 1400 | K–Ge | 3.93 | 3.0 | 5.70 | 4.55 | 3.03 |
| 1580 | K–Ge | 4.08 | 2.9 | 5.75 | 4.84 | 3.23 |
| 1230 | Ca–Ca | 3.88 | 3.7 | 5.00 | 2.99 | 2.99 |
| 1400 | Ca–Ca | 3.88 | 4.7 | 5.30 | 3.49 | 3.49 |
| 1580 | Ca–Ca | 3.78 | 4.0 | 5.30 | 3.32 | 3.32 |
| 1230 | Ca–Ge | 3.43 | 3.0 | 4.95 | 3.73 | 2.49 |
| 1400 | Ca–Ge | 3.78 | 3.2 | 5.00 | 3.20 | 2.14 |
| 1580 | Ca–Ge | 3.68 | 2.8 | 5.00 | 3.09 | 2.06 |

## Diffusion

The mean squared displacement of F, in Å²:

| Time (ps) | 1230 K | 1400 K | 1580 K |
| --- | --- | --- | --- |
| 0.1 | 0.47 | 0.57 | 0.66 |
| 0.2 | 1.12 | 1.45 | 1.67 |
| 0.3 | 1.76 | 2.38 | 2.72 |
| 0.4 | 2.33 | 3.26 | 3.71 |
| 0.7 | 3.69 | 5.51 | 6.19 |
| 1.2 | 5.34 | 8.42 | 9.43 |
| 1.9 | 7.05 | 11.68 | 13.11 |
| 3.1 | 9.34 | 16.15 | 18.45 |
| 5.0 | 12.24 | 22.13 | 26.37 |
| 7.5 | 15.87 | 29.21 | 36.78 |
| 10.0 | 18.87 | 35.89 | 47.14 |
| 12.5 | 21.56 | 42.70 | 57.07 |
| 15.0 | 24.11 | 50.45 | 67.42 |
| 17.5 | 26.67 | 56.46 | 77.53 |
| 20.0 | 29.66 | 62.45 | 85.27 |

The mean squared displacement of K, in Å²:

| Time (ps) | 1230 K | 1400 K | 1580 K |
| --- | --- | --- | --- |
| 0.1 | 0.58 | 0.67 | 0.75 |
| 0.2 | 1.41 | 1.75 | 1.91 |
| 0.3 | 2.09 | 2.74 | 2.94 |
| 0.4 | 2.69 | 3.67 | 3.88 |
| 0.7 | 4.22 | 6.18 | 6.50 |
| 1.2 | 6.41 | 10.06 | 10.48 |
| 1.9 | 9.18 | 15.44 | 15.71 |
| 3.1 | 13.83 | 24.51 | 24.37 |
| 5.0 | 21.20 | 39.27 | 38.05 |
| 7.5 | 30.47 | 57.27 | 53.58 |
| 10.0 | 38.47 | 75.13 | 68.18 |
| 12.5 | 48.08 | 92.26 | 81.03 |
| 15.0 | 55.19 | 109.46 | 91.40 |
| 17.5 | 64.11 | 128.97 | 102.74 |
| 20.0 | 73.18 | 151.07 | 110.78 |

The mean squared displacement of Ca, in Å²:

| Time (ps) | 1230 K | 1400 K | 1580 K |
| --- | --- | --- | --- |
| 0.1 | 0.30 | 0.36 | 0.41 |
| 0.2 | 0.54 | 0.70 | 0.82 |
| 0.3 | 0.76 | 1.02 | 1.22 |
| 0.4 | 0.95 | 1.32 | 1.61 |
| 0.7 | 1.42 | 2.14 | 2.70 |
| 1.2 | 2.05 | 3.40 | 4.36 |
| 1.9 | 2.80 | 4.93 | 6.58 |
| 3.1 | 3.98 | 7.18 | 9.86 |
| 5.0 | 5.94 | 10.46 | 14.89 |
| 7.5 | 8.25 | 14.50 | 21.20 |
| 10.0 | 10.70 | 19.30 | 27.67 |
| 12.5 | 13.49 | 22.97 | 32.63 |
| 15.0 | 15.66 | 27.18 | 38.79 |
| 17.5 | 17.62 | 31.02 | 43.89 |
| 20.0 | 20.08 | 33.63 | 50.27 |

The mean squared displacement of Ge, in Å²:

| Time (ps) | 1230 K | 1400 K | 1580 K |
| --- | --- | --- | --- |
| 0.1 | 0.15 | 0.18 | 0.21 |
| 0.2 | 0.45 | 0.58 | 0.67 |
| 0.3 | 0.76 | 1.05 | 1.20 |
| 0.4 | 1.05 | 1.53 | 1.74 |
| 0.7 | 1.74 | 2.93 | 3.27 |
| 1.2 | 2.60 | 5.02 | 5.56 |
| 1.9 | 3.50 | 7.62 | 8.64 |
| 3.1 | 4.92 | 11.65 | 13.48 |
| 5.0 | 7.21 | 17.59 | 21.31 |
| 7.5 | 10.33 | 25.05 | 31.97 |
| 10.0 | 12.97 | 32.07 | 41.91 |
| 12.5 | 15.42 | 39.47 | 52.01 |
| 15.0 | 17.80 | 48.00 | 62.48 |
| 17.5 | 20.27 | 54.53 | 72.36 |
| 20.0 | 23.07 | 61.17 | 80.07 |

D is a sixth of the slope between a tenth and four tenths of the run, with an error from resampling the atoms. The table has it in 10⁻⁵ cm²/s, which is a tenth of an Å²/ps.

| Element | 1230 K | 1400 K | 1580 K |
| --- | --- | --- | --- |
| F | 1.88 ± 0.09 | 4.52 ± 0.23 | 6.63 ± 0.36 |
| K | 5.71 ± 0.86 | 12.22 ± 1.68 | 8.09 ± 1.04 |
| Ca | 1.57 ± 0.16 | 2.63 ± 0.26 | 3.87 ± 0.49 |
| Ge | 1.72 ± 0.22 | 4.90 ± 0.56 | 6.61 ± 1.04 |

## Ionic conductivity

If the ions moved independently with their nominal charges, σ would be Σ N q² D / (V kT), which is 16.02 S/cm when q is in e, D in Å²/ps, V in Å³ and kT in eV. At 1230 K that is 16.02 × (216 × 1² × 0.1883 + 24 × 1² × 0.5712 + 24 × 2² × 0.1575 + 36 × 4² × 0.1721)/(5909 × 0.1060) = 4.31 S/cm. Ions that are bound in a complex move together and carry less. So the second value uses the growth of the squared total dipole, Σ q r, between 1 and 3 ps, in the place of 6 t Σ N q² D. Its error is from five blocks.

| T (K) | Independent (S/cm) | Dipole's growth over 6 t V (e²/Å ps) | Together (S/cm) |
| --- | --- | --- | --- |
| 1230 | 4.31 ± 0.34 | 6.56e-3 ± 5.83e-4 | 0.99 ± 0.09 |
| 1400 | 8.01 ± 0.61 | 7.31e-3 ± 7.46e-4 | 0.97 ± 0.10 |
| 1580 | 10.18 ± 1.07 | 1.14e-2 ± 1.70e-3 | 1.34 ± 0.20 |

## Viscosity

The viscosity is V/kT times the integral of a shear stress's correlation with itself. Five independent shear stresses were followed, each in two halves of the run, and the error is the standard error of those ten. The table has the integral in mPa s against its upper limit.

| Limit (ps) | 1230 K | 1400 K | 1580 K |
| --- | --- | --- | --- |
| 0.2 | 0.85 ± 0.03 | 0.58 ± 0.03 | 0.57 ± 0.03 |
| 0.4 | 1.04 ± 0.07 | 0.71 ± 0.06 | 0.64 ± 0.04 |
| 0.6 | 1.20 ± 0.11 | 0.80 ± 0.08 | 0.70 ± 0.06 |
| 0.8 | 1.33 ± 0.12 | 0.84 ± 0.09 | 0.73 ± 0.07 |
| 1.0 | 1.37 ± 0.16 | 0.86 ± 0.11 | 0.77 ± 0.08 |
| 1.2 | 1.41 ± 0.21 | 0.86 ± 0.13 | 0.79 ± 0.08 |
| 1.4 | 1.45 ± 0.23 | 0.80 ± 0.13 | 0.80 ± 0.08 |
| 1.6 | 1.47 ± 0.25 | 0.77 ± 0.15 | 0.81 ± 0.09 |
| 1.8 | 1.53 ± 0.27 | 0.76 ± 0.16 | 0.83 ± 0.09 |
| 2.0 | 1.56 ± 0.27 | 0.76 ± 0.18 | 0.82 ± 0.09 |
| 2.2 | 1.57 ± 0.29 | 0.75 ± 0.19 | 0.78 ± 0.09 |
| 2.4 | 1.62 ± 0.32 | 0.78 ± 0.19 | 0.78 ± 0.09 |
| 2.6 | 1.69 ± 0.33 | 0.79 ± 0.20 | 0.81 ± 0.10 |
| 2.8 | 1.71 ± 0.34 | 0.78 ± 0.21 | 0.84 ± 0.11 |
| 3.0 | 1.66 ± 0.33 | 0.80 ± 0.22 | 0.86 ± 0.12 |
| 3.2 | 1.61 ± 0.32 | 0.82 ± 0.22 | 0.83 ± 0.13 |
| 3.4 | 1.62 ± 0.31 | 0.85 ± 0.22 | 0.78 ± 0.14 |
| 3.6 | 1.58 ± 0.32 | 0.82 ± 0.23 | 0.76 ± 0.15 |
| 3.8 | 1.57 ± 0.34 | 0.78 ± 0.24 | 0.78 ± 0.17 |
| 4.0 | 1.63 ± 0.35 | 0.79 ± 0.26 | 0.78 ± 0.17 |

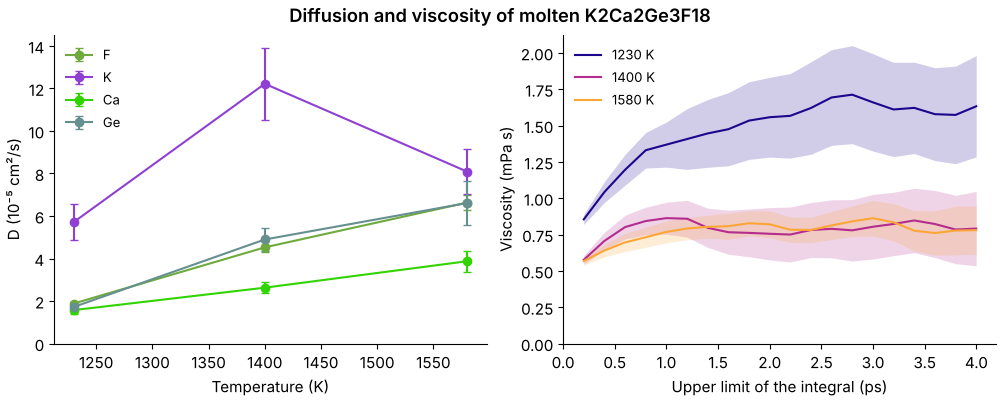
Each element's diffusion coefficient in molten K2Ca2Ge3F18 against temperature (left), and the Green–Kubo integral of its shear stress with its standard error (right). Its noise grows with the limit, so a viscosity is read from the first stretch that rises by under 15%, if there is one, and leaves out any later drift.

Noise grows with the limit, so the value taken is the mean over the first stretch, from 0.6, 1, 1.4 or 2 ps to twice that, in which the integral rises by under 15%. Half that stretch's change is added to its error in quadrature. Failing such a stretch the last is used, and gives only a lower limit if the rise is larger than the error. At 1230 K it is 1.46 ± 0.25 mPa s, from 1 to 2 ps. At 1400 K it is 0.84 ± 0.11 mPa s, from 0.6 to 1.2 ps. At 1580 K it is 0.75 ± 0.09 mPa s, from 0.6 to 1.2 ps.

Further known sources of error: the dynamics' short sampling or drift.
